# Infrared spectrum and reflectivity: CsZnCuF4, polymorph S1

The nominal charges in CsZnCuF4 are Cs +1, Zn +2, Cu +1 and F -1.

## The lines

A vibration absorbs infrared light if it moves charge. Its dipole p is the sum over the atoms of the Born charge times the mass-weighted eigenvector over the root of the mass. The modes are from r²SCAN+rVV10 and the Born charges from r²SCAN, both in our DFT code. A line's strength, averaged over directions, is 974.88 |p|² in km/mol of cells, with p in e/√amu. For the strongest, at 482 cm⁻¹ (Bu), that is 974.88 × 0.70907 = 691.3 km/mol, or 172.8 for each of the cell's 4 formula units.

| cm⁻¹ | µm | Symmetry | Strength (km/mol per formula unit) | Share of all (%) | Share along x, y, z (%) | Kinetic energy and motion |
| --- | --- | --- | --- | --- | --- | --- |
| 32.0 | 312.1 | Bu (⊥ b) | 0.0555 | 0.0 | 0 24 76 | Cu 82% |
| 32.6 | 306.3 | Bu (⊥ b) | 7.14 | 0.6 | 0 4 96 | Cs 79% |
| 46.4 | 215.5 | Au (∥ b) | 1.93 | 0.2 | 100 0 0 | Cs 73% |
| 52.7 | 189.7 | Au (∥ b) | 0.317 | 0.0 | 100 0 0 | Cu 63%, Zn 18%, F 15% |
| 56.0 | 178.6 | Au (∥ b) | 0.0636 | 0.0 | 100 0 0 | Zn 32%, Cu 30%, F 22% |
| 59.9 | 166.9 | Bu (⊥ b) | 0.298 | 0.0 | 0 16 84 | Cs 46%, Cu 32% |
| 76.6 | 130.5 | Au (∥ b) | 0.130 | 0.0 | 100 0 0 | Cu 51%, F 35% |
| 82.2 | 121.7 | Bu (⊥ b) | 0.703 | 0.1 | 0 5 95 | Cu 60%, Cs 24% |
| 86.5 | 115.6 | Bu (⊥ b) | 3.29 | 0.3 | 0 83 17 | Cs 50%, Cu 30% |
| 87.5 | 114.3 | Au (∥ b) | 7.93 | 0.6 | 100 0 0 | Cu 43%, Cs 38%, F 15% |
| 88.4 | 113.2 | Bu (⊥ b) | 0.433 | 0.0 | 0 2 98 | Cu 50%, Cs 39% |
| 104.7 | 95.5 | Au (∥ b) | 2.81 | 0.2 | 100 0 0 | Zn 49%, F 36% |
| 105.8 | 94.5 | Bu (⊥ b) | 1.79 | 0.1 | 0 50 50 | Cu 39%, F 23%, Zn 21% |
| 110.2 | 90.7 | Au (∥ b) | 0.0315 | 0.0 | 100 0 0 | Cu 48%, F 33%, Zn 17% |
| 125.0 | 80.0 | Au (∥ b) | 0.185 | 0.0 | 100 0 0 | Zn 52%, F 24%, Cu 23% |
| 133.6 | 74.8 | Bu (⊥ b) | 8.58 | 0.7 | 0 97 3 | Zn 47%, F 29%, Cs 20% |
| 137.1 | 72.9 | Au (∥ b) | 0.847 | 0.1 | 100 0 0 | F 50%, Zn 39% |
| 140.3 | 71.3 | Bu (⊥ b) | 32.1 | 2.6 | 0 20 80 | Cu 37%, F 33%, Zn 17% |
| 150.5 | 66.5 | Bu (⊥ b) | 5.89 | 0.5 | 0 70 30 | F 39%, Zn 34% |
| 158.1 | 63.3 | Au (∥ b) | 42.2 | 3.4 | 100 0 0 | F 49%, Zn 34% |
| 175.2 | 57.1 | Au (∥ b) | 0.202 | 0.0 | 100 0 0 | F 72%, Cu 23% |
| 175.5 | 57.0 | Bu (⊥ b) | 70.4 | 5.7 | 0 17 83 | F 50%, Zn 38% |
| 183.8 | 54.4 | Au (∥ b) | 16.4 | 1.3 | 100 0 0 | F 79% |
| 191.0 | 52.4 | Bu (⊥ b) | 39.5 | 3.2 | 0 100 0 | F 79% |
| 201.6 | 49.6 | Bu (⊥ b) | 60.9 | 4.9 | 0 40 60 | F 77%, Zn 16% |
| 203.1 | 49.2 | Au (∥ b) | 16.1 | 1.3 | 100 0 0 | F 82% |
| 204.4 | 48.9 | Bu (⊥ b) | 1.25 | 0.1 | 0 10 90 | F 90% |
| 231.8 | 43.1 | Bu (⊥ b) | 41.1 | 3.3 | 0 68 32 | F 84% |
| 242.9 | 41.2 | Bu (⊥ b) | 1.20 | 0.1 | 0 100 0 | Zn 73%, F 26% |
| 250.2 | 40.0 | Au (∥ b) | 0.642 | 0.1 | 100 0 0 | F 93%; stretches Zn–F |
| 263.4 | 38.0 | Bu (⊥ b) | 92.4 | 7.4 | 0 9 91 | F 75%, Zn 19% |
| 280.3 | 35.7 | Bu (⊥ b) | 73.4 | 5.9 | 0 78 22 | F 69%, Zn 28%; stretches Zn–F |
| 284.2 | 35.2 | Au (∥ b) | 146 | 11.7 | 100 0 0 | F 69%, Zn 31%; stretches Zn–F |
| 315.2 | 31.7 | Au (∥ b) | 17.3 | 1.4 | 100 0 0 | F 60%, Zn 39%; stretches Zn–F |
| 316.0 | 31.6 | Bu (⊥ b) | 26.2 | 2.1 | 0 93 7 | F 89% |
| 320.9 | 31.2 | Bu (⊥ b) | 36.2 | 2.9 | 0 81 19 | F 76%, Zn 22%; stretches Zn–F |
| 338.4 | 29.6 | Au (∥ b) | 34.4 | 2.8 | 100 0 0 | F 85%; stretches Zn–F |
| 342.8 | 29.2 | Bu (⊥ b) | 20.6 | 1.7 | 0 1 99 | F 67%, Zn 30%; stretches Zn–F |
| 386.4 | 25.9 | Bu (⊥ b) | 16.0 | 1.3 | 0 71 29 | F 79%, Zn 21%; stretches Zn–F |
| 425.4 | 23.5 | Bu (⊥ b) | 64.5 | 5.2 | 0 2 98 | F 94%; stretches Zn–F and Cu–F |
| 435.4 | 23.0 | Au (∥ b) | 34.5 | 2.8 | 100 0 0 | F 83%; stretches Zn–F |
| 481.8 | 20.8 | Bu (⊥ b) | 173 | 13.9 | 0 60 40 | F 88%; stretches Zn–F |
| 532.0 | 18.8 | Bu (⊥ b) | 63.3 | 5.1 | 0 92 8 | F 70%, Cu 30%; stretches Cu–F |
| 560.6 | 17.8 | Au (∥ b) | 5.05 | 0.4 | 100 0 0 | F 67%, Cu 33%; stretches Cu–F |
| 586.3 | 17.1 | Bu (⊥ b) | 75.0 | 6.0 | 0 84 16 | F 72%, Cu 28%; stretches Cu–F |

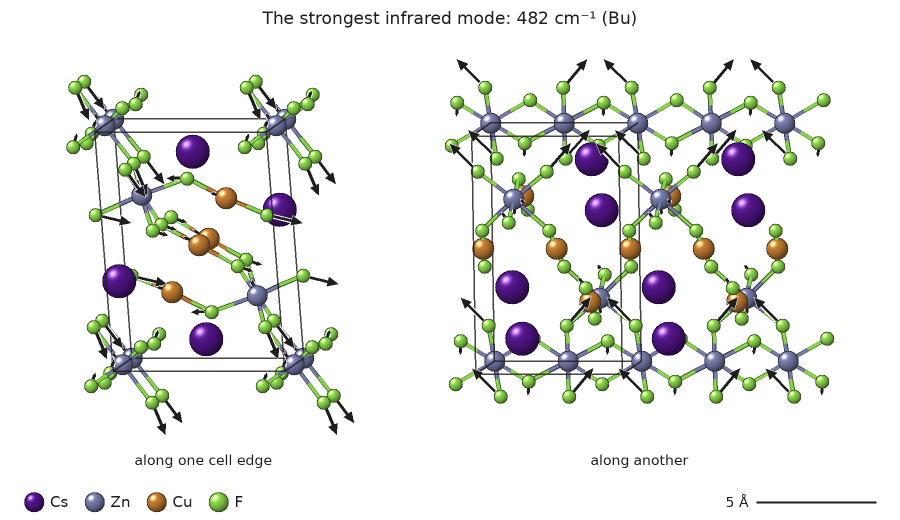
The strongest infrared mode of polymorph S1 of CsZnCuF4, at 482 cm⁻¹ (Bu). Its kinetic energy and motion: F 88%; stretches Zn–F. The arrows give the atoms' displacements, much enlarged and seen along two edges of the cell. Those under 15% of the largest are left out.

## The spectrum

A line's oscillator tensor is S(αβ) = 4π(e²/4πε₀) p(α) p(β)/V, with e²/4πε₀ = 14.400 eV Å and V = 449.61 Å³, times 521.47² to put it in cm⁻². With ε∞, from the permittivity's run, in the last row:

| cm⁻¹ | S xx | yy | zz | yz | xz | xy |
| --- | --- | --- | --- | --- | --- | --- |
| 32.0 | 0 | 6 | 19 | -11 | 0 | 0 |
| 32.6 | 0 | 120 | 3085 | 609 | -2 | 0 |
| 46.4 | 864 | 0 | 0 | 0 | 1 | 0 |
| 52.7 | 142 | 0 | 0 | 0 | 0 | 0 |
| 56.0 | 29 | 0 | 0 | 0 | 0 | 0 |
| 59.9 | 0 | 21 | 113 | -49 | 0 | 0 |
| 76.6 | 58 | 0 | 0 | 0 | 0 | 0 |
| 82.2 | 0 | 15 | 301 | -68 | 0 | 0 |
| 86.5 | 0 | 1223 | 254 | -558 | 0 | 0 |
| 87.5 | 3561 | 0 | 0 | 0 | 2 | 2 |
| 88.4 | 0 | 3 | 191 | 26 | 0 | 0 |
| 104.7 | 1264 | 0 | 0 | 0 | 1 | 1 |
| 105.8 | 0 | 399 | 407 | 403 | 0 | 0 |
| 110.2 | 14 | 0 | 0 | 0 | 0 | 0 |
| 125.0 | 83 | 0 | 0 | 0 | 0 | 0 |
| 133.6 | 0 | 3722 | 132 | 700 | 0 | -2 |
| 137.1 | 380 | 0 | 0 | 0 | 0 | 0 |
| 140.3 | 0 | 2823 | 11597 | 5721 | -10 | -5 |
| 150.5 | 0 | 1855 | 791 | 1211 | -1 | -2 |
| 158.1 | 18946 | 0 | 0 | 0 | 12 | 9 |
| 175.2 | 91 | 0 | 0 | 0 | 0 | 0 |
| 175.5 | 0 | 5344 | 26253 | -11844 | -11 | 5 |
| 183.8 | 7379 | 0 | 0 | 0 | 5 | 3 |
| 191.0 | 0 | 17723 | 20 | 590 | 0 | -8 |
| 201.6 | 0 | 11062 | 16274 | 13417 | -16 | -13 |
| 203.1 | 7230 | 0 | 0 | 0 | 4 | 3 |
| 204.4 | 0 | 55 | 507 | 167 | 0 | 0 |
| 231.8 | 0 | 12560 | 5887 | -8599 | 0 | 0 |
| 242.9 | 0 | 537 | 2 | 29 | 0 | 0 |
| 250.2 | 288 | 0 | 0 | 0 | 0 | 0 |
| 263.4 | 0 | 3570 | 37922 | 11635 | -29 | -9 |
| 280.3 | 0 | 25701 | 7241 | 13642 | -11 | -20 |
| 284.2 | 65443 | 0 | 0 | 0 | 41 | 30 |
| 315.2 | 7784 | 0 | 0 | 0 | 5 | 4 |
| 316.0 | 0 | 10951 | 804 | -2968 | 1 | -3 |
| 320.9 | 0 | 13110 | 3157 | 6434 | -5 | -10 |
| 338.4 | 15444 | 0 | 0 | 0 | 10 | 7 |
| 342.8 | 0 | 100 | 9162 | -956 | -5 | 1 |
| 386.4 | 0 | 5090 | 2094 | 3264 | -3 | -4 |
| 425.4 | 0 | 491 | 28463 | 3737 | -19 | -3 |
| 435.4 | 15488 | 0 | 0 | 0 | 10 | 7 |
| 481.8 | 0 | 46808 | 30795 | -37966 | -2 | 2 |
| 532.0 | 0 | 26035 | 2405 | -7913 | 2 | -7 |
| 560.6 | 2266 | 0 | 0 | 0 | 1 | 1 |
| 586.3 | 0 | 28233 | 5460 | -12416 | 2 | -5 |
| ε∞ | 2.937 | 2.672 | 2.738 | 0.108 | 0.000 | 0.000 |

Each line is a damped oscillator, which adds S/(ω₀² − ω² − iγω) to ε∞. A harmonic calculation gives no γ, so for drawing and tabulating the curves it is set to 3 cm⁻¹ plus 2% of ω₀, which is a setting and not a result. The peaks' heights rest on that, and their areas don't. With the complex index N = √ε, the reflectivity at normal incidence is |(N − 1)/(N + 1)|² and the absorption coefficient is 4πω Im N, with ω in cm⁻¹. Where a line is strong enough for its longitudinal frequency to lie well above it compared with the damping, the real part of the permittivity along its polarisation is negative over much of the range between the two, so light of that polarisation is strongly reflected there (a reststrahlen band), with a peak reflectivity that depends on the assumed damping. The permittivity has off-diagonal entries, which mix the polarisations, so these curves from its diagonal are approximate.

| cm⁻¹ | ε xx (real, imaginary) | ε yy (real, imaginary) | ε zz (real, imaginary) | Reflectivity along x, y, z (%) | Mean absorption (cm⁻¹) |
| --- | --- | --- | --- | --- | --- |
| 8 | 6.31, 0.01 | 5.65, 0.01 | 9.10, 0.10 | 18.5 16.6 25.2 | 0.675 |
| 16 | 6.38, 0.03 | 5.70, 0.02 | 9.84, 0.29 | 18.7 16.8 26.7 | 3.73 |
| 24 | 6.53, 0.06 | 5.82, 0.06 | 12.21, 1.12 | 19.1 17.1 30.9 | 18.4 |
| 32 | 6.82, 0.12 | 5.94, 0.98 | 14.50, 23.57 | 19.9 17.9 51.5 | 374 |
| 40 | 7.65, 0.47 | 5.46, 0.09 | 0.80, 1.51 | 22.0 16.0 9.5 | 131 |
| 48 | 4.25, 2.97 | 5.67, 0.05 | 3.86, 0.40 | 17.5 16.7 10.7 | 160 |
| 56 | 5.27, 0.57 | 5.84, 0.07 | 5.07, 0.30 | 15.6 17.2 14.9 | 48.4 |
| 64 | 6.14, 0.22 | 5.95, 0.09 | 5.33, 0.25 | 18.1 17.5 15.7 | 31.0 |
| 72 | 6.93, 0.32 | 6.26, 0.13 | 5.97, 0.19 | 20.2 18.4 17.6 | 37.9 |
| 80 | 8.24, 0.94 | 6.90, 0.44 | 6.73, 0.65 | 23.6 20.2 19.8 | 125 |
| 88 | 4.15, 8.24 | 4.72, 2.20 | 5.89, 1.12 | 32.8 16.4 17.9 | 854 |
| 96 | 4.38, 0.89 | 5.67, 0.32 | 6.42, 0.29 | 13.0 16.7 18.9 | 134 |
| 104 | 5.54, 2.51 | 6.41, 0.68 | 7.18, 0.72 | 19.0 19.0 21.0 | 345 |
| 112 | 4.90, 0.48 | 6.33, 0.33 | 7.20, 0.38 | 14.4 18.6 20.9 | 115 |
| 120 | 5.87, 0.32 | 7.21, 0.41 | 8.23, 0.46 | 17.3 21.0 23.4 | 112 |
| 128 | 6.58, 0.41 | 8.85, 1.35 | 9.89, 0.98 | 19.3 25.0 26.9 | 247 |
| 136 | 7.60, 0.91 | 5.72, 4.16 | 13.69, 4.81 | 22.1 22.9 34.8 | 927 |
| 144 | 8.95, 1.08 | 4.36, 2.22 | 1.02, 5.93 | 25.1 15.6 30.3 | 1372 |
| 152 | 13.14, 4.19 | 4.63, 2.20 | 4.91, 2.05 | 33.7 16.2 16.6 | 970 |
| 160 | -3.17, 14.01 | 6.20, 0.78 | 8.06, 1.49 | 52.9 18.5 23.4 | 2263 |
| 168 | 0.80, 2.07 | 8.23, 1.30 | 12.85, 4.01 | 13.4 23.7 33.2 | 1142 |
| 176 | 4.23, 1.72 | 7.40, 5.52 | 1.84, 22.83 | 14.1 27.9 54.5 | 3400 |
| 184 | 2.91, 6.49 | 9.73, 3.66 | -1.30, 3.54 | 28.9 28.5 36.4 | 2789 |
| 192 | 2.52, 1.55 | 2.58, 13.71 | 3.88, 2.42 | 8.9 44.5 15.1 | 2767 |
| 200 | 4.94, 3.32 | 2.86, 8.48 | 6.24, 10.28 | 19.7 34.4 36.6 | 3483 |
| 208 | 0.84, 1.99 | -0.91, 2.65 | -2.09, 3.27 | 12.7 32.4 44.1 | 3402 |
| 216 | 2.51, 0.59 | 2.17, 1.21 | 1.18, 1.18 | 5.7 6.6 5.6 | 975 |
| 224 | 3.47, 0.38 | 4.67, 1.86 | 3.36, 1.27 | 9.2 15.5 10.4 | 812 |
| 232 | 4.20, 0.35 | 2.35, 7.47 | 3.09, 3.90 | 11.9 32.4 19.6 | 2634 |
| 240 | 4.91, 0.39 | 0.81, 1.80 | 3.29, 1.34 | 14.4 11.5 10.3 | 1218 |
| 248 | 5.72, 0.59 | 2.43, 0.93 | 5.65, 1.54 | 17.0 6.3 17.7 | 765 |
| 256 | 6.65, 0.75 | 4.01, 1.05 | 9.35, 4.44 | 19.6 12.0 28.8 | 1193 |
| 264 | 8.32, 1.27 | 4.43, 2.54 | 0.01, 17.39 | 23.9 16.6 51.4 | 4147 |
| 272 | 11.45, 3.09 | 6.20, 2.79 | -3.49, 4.03 | 30.6 20.9 53.5 | 3533 |
| 280 | 16.51, 13.90 | 3.17, 10.93 | -1.57, 4.13 | 44.2 39.3 38.8 | 6273 |
| 288 | -9.66, 15.07 | -1.47, 2.84 | -1.56, 1.31 | 64.6 38.6 51.3 | 7940 |
| 296 | -4.77, 3.39 | 0.97, 1.18 | -0.13, 0.63 | 64.7 6.2 23.6 | 4283 |
| 304 | -1.22, 1.73 | 2.76, 1.23 | 0.83, 0.49 | 40.0 8.4 1.8 | 2434 |
| 312 | 0.80, 2.63 | 4.61, 3.39 | 1.64, 0.69 | 16.9 19.3 3.1 | 2612 |
| 320 | -0.51, 1.98 | 0.34, 6.49 | 1.67, 1.47 | 26.9 33.9 7.2 | 4574 |
| 328 | 1.22, 1.44 | -1.55, 1.96 | 1.61, 0.78 | 7.3 43.5 3.3 | 3157 |
| 336 | 1.96, 4.14 | -0.10, 0.71 | 2.56, 1.17 | 21.4 21.4 7.6 | 3015 |
| 344 | -1.69, 2.22 | 0.70, 0.42 | 1.00, 2.74 | 43.8 2.1 16.6 | 3912 |
| 352 | -0.51, 0.70 | 1.22, 0.28 | 0.77, 0.76 | 37.5 0.6 3.9 | 1989 |
| 360 | 0.25, 0.37 | 1.64, 0.23 | 1.44, 0.36 | 10.1 1.7 1.3 | 831 |
| 368 | 0.73, 0.24 | 2.01, 0.25 | 1.91, 0.28 | 1.1 3.1 2.8 | 504 |
| 376 | 1.09, 0.19 | 2.41, 0.39 | 2.32, 0.31 | 0.2 5.0 4.5 | 501 |
| 384 | 1.37, 0.16 | 2.56, 1.15 | 2.62, 0.64 | 0.7 7.5 6.3 | 991 |
| 392 | 1.63, 0.15 | 1.68, 0.69 | 2.53, 0.50 | 1.5 3.2 5.6 | 784 |
| 400 | 1.87, 0.16 | 2.06, 0.28 | 3.03, 0.44 | 2.5 3.4 7.6 | 471 |
| 408 | 2.13, 0.20 | 2.37, 0.20 | 3.71, 0.69 | 3.6 4.6 10.5 | 531 |
| 416 | 2.46, 0.31 | 2.63, 0.19 | 4.73, 1.70 | 5.1 5.7 15.4 | 947 |
| 424 | 2.95, 0.68 | 2.84, 0.26 | 3.59, 5.62 | 7.6 6.6 25.7 | 2693 |
| 432 | 3.12, 2.31 | 3.01, 0.24 | -0.43, 2.61 | 13.2 7.3 26.7 | 3483 |
| 440 | 0.40, 1.92 | 3.31, 0.25 | 0.66, 0.93 | 15.3 8.5 6.0 | 2656 |
| 448 | 0.78, 0.57 | 3.67, 0.33 | 1.48, 0.56 | 2.6 10.0 2.1 | 1160 |
| 456 | 1.21, 0.26 | 4.16, 0.51 | 2.12, 0.51 | 0.6 11.9 4.1 | 796 |
| 464 | 1.46, 0.15 | 4.91, 0.94 | 2.80, 0.72 | 1.0 14.8 7.1 | 946 |
| 472 | 1.64, 0.10 | 6.10, 2.35 | 3.70, 1.61 | 1.5 20.0 12.3 | 1811 |
| 480 | 1.76, 0.08 | 4.70, 7.23 | 2.85, 4.78 | 2.0 30.2 23.1 | 5215 |
| 488 | 1.86, 0.06 | -1.00, 4.02 | -0.87, 2.64 | 2.4 34.4 31.8 | 6081 |
| 496 | 1.95, 0.05 | 0.16, 1.43 | -0.11, 0.90 | 2.7 15.4 20.2 | 3177 |
| 504 | 2.02, 0.04 | 1.22, 0.82 | 0.54, 0.45 | 3.0 3.1 3.9 | 1378 |
| 512 | 2.08, 0.04 | 2.03, 0.74 | 0.95, 0.29 | 3.3 4.4 0.6 | 897 |
| 520 | 2.14, 0.04 | 2.84, 1.14 | 1.25, 0.26 | 3.5 8.4 0.6 | 1000 |
| 528 | 2.20, 0.04 | 3.13, 2.90 | 1.45, 0.38 | 3.8 15.6 1.4 | 2043 |
| 536 | 2.25, 0.05 | 0.23, 2.83 | 1.32, 0.35 | 4.0 21.6 1.0 | 2939 |
| 544 | 2.32, 0.07 | 0.49, 1.05 | 1.45, 0.17 | 4.3 8.7 1.0 | 1535 |
| 552 | 2.39, 0.14 | 1.16, 0.59 | 1.61, 0.12 | 4.6 1.8 1.4 | 827 |
| 560 | 2.30, 0.30 | 1.69, 0.50 | 1.75, 0.12 | 4.4 2.5 2.0 | 779 |
| 568 | 2.16, 0.15 | 2.22, 0.63 | 1.88, 0.14 | 3.7 4.7 2.5 | 747 |
| 576 | 2.22, 0.06 | 2.81, 1.24 | 2.03, 0.26 | 3.9 8.6 3.3 | 1147 |
| 584 | 2.28, 0.04 | 2.30, 3.09 | 1.97, 0.62 | 4.1 16.1 3.8 | 2720 |
| 592 | 2.32, 0.03 | -0.09, 2.10 | 1.54, 0.43 | 4.3 21.4 1.8 | 3039 |
| 600 | 2.35, 0.02 | 0.23, 0.79 | 1.63, 0.17 | 4.4 11.3 1.6 | 1553 |
| 608 | 2.38, 0.02 | 0.67, 0.39 | 1.74, 0.09 | 4.5 2.1 1.9 | 685 |
| 616 | 2.40, 0.01 | 0.97, 0.23 | 1.82, 0.06 | 4.7 0.4 2.2 | 376 |
| 624 | 2.42, 0.01 | 1.17, 0.16 | 1.89, 0.05 | 4.7 0.3 2.5 | 246 |
| 632 | 2.44, 0.01 | 1.32, 0.12 | 1.94, 0.04 | 4.8 0.6 2.7 | 180 |
| 640 | 2.46, 0.01 | 1.44, 0.09 | 1.98, 0.03 | 4.9 0.9 2.9 | 140 |
| 648 | 2.48, 0.01 | 1.54, 0.07 | 2.02, 0.03 | 5.0 1.2 3.0 | 114 |
| 656 | 2.49, 0.01 | 1.62, 0.06 | 2.05, 0.02 | 5.0 1.4 3.2 | 95.9 |
| 664 | 2.51, 0.01 | 1.68, 0.05 | 2.08, 0.02 | 5.1 1.7 3.3 | 82.6 |
| 672 | 2.52, 0.01 | 1.74, 0.04 | 2.11, 0.02 | 5.2 1.9 3.4 | 72.4 |
| 680 | 2.54, 0.01 | 1.79, 0.04 | 2.13, 0.02 | 5.2 2.1 3.5 | 64.4 |
| 688 | 2.55, 0.01 | 1.84, 0.03 | 2.15, 0.02 | 5.3 2.3 3.6 | 58.0 |
| 696 | 2.56, 0.01 | 1.88, 0.03 | 2.18, 0.01 | 5.3 2.4 3.7 | 52.6 |
| 704 | 2.57, 0.01 | 1.91, 0.03 | 2.19, 0.01 | 5.4 2.6 3.8 | 48.2 |

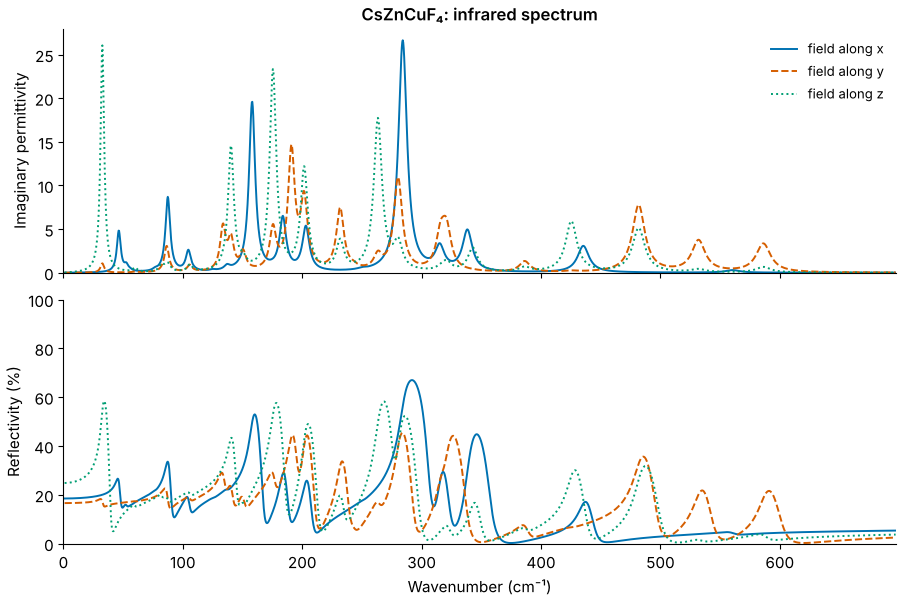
The imaginary permittivity (top) and the reflectivity at normal incidence (bottom) of polymorph S1 of CsZnCuF4, for light polarised along each Cartesian axis. Each line has an assumed width of 3 cm⁻¹ plus 2% of its frequency.

Without damping, the widest bands of negative permittivity are 284–307 cm⁻¹ along x; 321–337 cm⁻¹ along y; 482–499 cm⁻¹ along z.

## Error bars

The whole strength is 1242 ± 112 km/mol per formula unit. Worked out again, it changes by 111.7 with the Born charges raised by the program's estimate of their error. With the field's response in HSE06 instead it is 1220 km/mol per formula unit, which the error bar leaves out.

The error bars are numerical, and rounded up. They leave out the functional's own error, which is usually the larger, and all effects of temperature.

## Limits

Widths are assumed. Overtones, combinations, free carriers and the shifts that a powder's grains cause are left out.
